# The electronic properties of each polymorph of Ba2Ge3Br16

The nominal charges in Ba2Ge3Br16 are Ba +2, Ge +4 and Br -1. A search with a learned interatomic potential found its low states, of which a few were chosen to stand for the rest. The states were relaxed in DFT (VASP 6.6.1, r²SCAN+rVV10, PAW, a cutoff of 600 eV, no spin-orbit coupling and no U), keeping their symmetry. They were picked by the potential's energies, as the lowest states of the close polymorphs and of some unlike ones, so some low states are left out. The relaxations used a coarser k-mesh than the final energies and bands. A structure is given by its space group, its conventional cell in Å and degrees, and one atom of each site, with its Wyckoff position and fractional coordinates. Wave vectors and meshes refer to the primitive cell that was calculated, which isn't always the one printed. An atom's neighbours are those within 1.2 times the distance of its nearest, with each distance scaled by the two atoms' covalent radii, and any within the sum of those radii.

The states, with their space group (at a looser tolerance than in the listed structures), their energy in meV per atom above the lowest in DFT and in the learned potential, their volume in Å³/atom, and their r²SCAN+rVV10 gap in eV:
S1 (an ordered state), P1: 0.0, 0.0, 35.65, 2.65 (4.74 in the hybrid)
S2 (an ordered state), P1: +3.7, +0.1, 36.92, 2.95 (5.11 in the hybrid)
S7 (an ordered state), P1: +5.2, +3.1, 35.89, 2.69 (4.85 in the hybrid)
S3 (an ordered state), P1: +5.4, +1.5, 36.23, 2.57 (4.75 in the hybrid)
S4 (an ordered state), P1: +6.2, +2.0, 37.04, 2.94 (5.11 in the hybrid)
S5 (an ordered state), P1: +7.0, +2.3, 37.14, 2.94 (5.12 in the hybrid)
S6 (an ordered state), P1: +7.1, +2.6, 36.97, 2.83 (5.02 in the hybrid)
S8 (an ordered state), P1: +7.3, +3.3, 37.08, 3.00 (5.17 in the hybrid)
S32 (an ordered state), P1: +9.4, +5.8, 38.29, 2.96 (5.15 in the hybrid)
S56 (an ordered state), P1: +9.7, +6.7, 38.11, 2.91 (5.08 in the hybrid)
S81 (an ordered state), P1: +10.9, +7.2, 37.94, 2.85 (5.06 in the hybrid)
S251 (an ordered state), C2: +11.5, +12.6, 34.30, 2.32 (4.45 in the hybrid)
S87 (an ordered state of polymorph S81), P1: +11.5, +7.3, 38.19, 2.96 (5.17 in the hybrid)
S167 (an ordered state), P1: +13.1, +9.8, 38.12, 2.84 (5.03 in the hybrid)
S188 (an ordered state), P1: +15.2, +10.3, 37.80, 2.72 (4.91 in the hybrid)
The hybrid's share of exact exchange is 1/ε∞. For S8, S188, S251, S2, S56, S32, S81, S87, S5, S4, S167, S3, S6 and S7 it was taken from another low structure's ε∞. Any other ordering takes its framework's.

The polymorphs in DFT, with the static energy of the lowest state calculated for each, in meV per atom above the lowest of all and then against the competing mixture:
S1: 0.0, +41.9
S2: +3.7, +45.6
S7: +5.2, +47.1
S3: +5.4, +47.3
S4: +6.2, +48.1
S5: +7.0, +48.9
S6: +7.1, +49.0
S8: +7.3, +49.2
S32: +9.4, +51.3
S56: +9.7, +51.6
S81: +10.9, +52.8
S251: +11.5, +53.4
S167: +13.1, +55.0
S188: +15.2, +57.1
Of the potential's leading polymorphs, S9 has no DFT result.
In static DFT Ba2Ge3Br16 lies 41.9 meV/atom above BaBr2 and GeBr4, which are DFT's lowest mixture of the solids that the potential put in a mixture at any temperature. With the potential's free energies shifted by DFT, the lowest polymorph with DFT and its free energy above the products in meV per atom are S1 at +40.5 at 100 K, S1 at +38.3 at 300 K, S1 at +57.0 at 450 K, S1 at +88.8 at 600 K and S56 at +145.9 at 900 K. On that basis, at 100 and 300 K Ba2Ge3Br16 is unstable, and would split into BaBr2 and GeBr4; at 450, 600 and 900 K it is unstable, and would split into BaBr2 and GeBr4 gas.

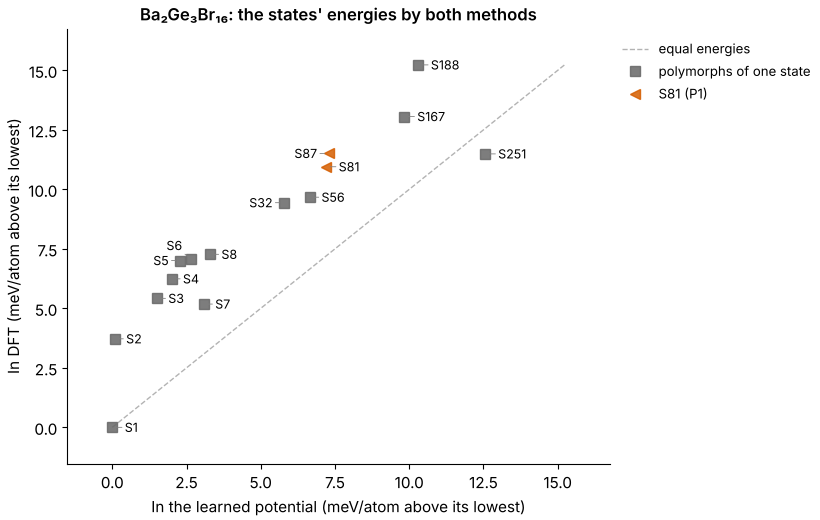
The static energies of the 15 states relaxed in r²SCAN+rVV10 against the learned potential's, by polymorph. Both put S1 lowest. After a common shift the two differ by 1.6 meV/atom, as a root mean square.

## Each polymorph's properties

The polymorphs' properties are for static structures, with no thermal expansion and no shift of the gap by vibrations.

Polymorph S1, which is taken as one ordered structure:
volume: 35.65 Å³/atom
r²SCAN+rVV10 gap: 2.652 eV
r²SCAN+rVV10 direct gap: 2.652 eV
gap in the hybrid: 4.735 eV
mean inverse hole mass: 0.37 per electron mass
mean inverse electron mass: 0.77 per electron mass
framework's ε∞: 3.22

Polymorph S2, which is taken as one ordered structure:
volume: 36.92 Å³/atom
r²SCAN+rVV10 gap: 2.947 eV
r²SCAN+rVV10 direct gap: 2.967 eV
gap in the hybrid: 5.107 eV
mean inverse hole mass: 0.09 per electron mass
mean inverse electron mass: 0.75 per electron mass

Polymorph S7, which is taken as one ordered structure:
volume: 35.89 Å³/atom
r²SCAN+rVV10 gap: 2.693 eV
r²SCAN+rVV10 direct gap: 2.724 eV
gap in the hybrid: 4.854 eV
mean inverse hole mass: 0.09 per electron mass
mean inverse electron mass: 0.86 per electron mass

Polymorph S3, which is taken as one ordered structure:
volume: 36.23 Å³/atom
r²SCAN+rVV10 gap: 2.568 eV
r²SCAN+rVV10 direct gap: 2.588 eV
gap in the hybrid: 4.749 eV
mean inverse hole mass: 0.55 per electron mass
mean inverse electron mass: 0.90 per electron mass

Polymorph S4, which is taken as one ordered structure:
volume: 37.04 Å³/atom
r²SCAN+rVV10 gap: 2.943 eV
r²SCAN+rVV10 direct gap: 2.956 eV
gap in the hybrid: 5.113 eV
mean inverse hole mass: 0.07 per electron mass
mean inverse electron mass: 0.85 per electron mass

Polymorph S5, which is taken as one ordered structure:
volume: 37.14 Å³/atom
r²SCAN+rVV10 gap: 2.942 eV
r²SCAN+rVV10 direct gap: 2.945 eV
gap in the hybrid: 5.120 eV
mean inverse hole mass: 0.07 per electron mass
mean inverse electron mass: 0.78 per electron mass

Polymorph S6, which is taken as one ordered structure:
volume: 36.97 Å³/atom
r²SCAN+rVV10 gap: 2.829 eV
r²SCAN+rVV10 direct gap: 2.844 eV
gap in the hybrid: 5.016 eV
mean inverse hole mass: 0.08 per electron mass
mean inverse electron mass: 0.86 per electron mass

Polymorph S8, which is taken as one ordered structure:
volume: 37.08 Å³/atom
r²SCAN+rVV10 gap: 2.998 eV
r²SCAN+rVV10 direct gap: 3.032 eV
gap in the hybrid: 5.171 eV
mean inverse hole mass: 0.14 per electron mass
mean inverse electron mass: 0.71 per electron mass

Polymorph S32, which is taken as one ordered structure:
volume: 38.29 Å³/atom
r²SCAN+rVV10 gap: 2.960 eV
r²SCAN+rVV10 direct gap: 2.992 eV
gap in the hybrid: 5.146 eV
mean inverse hole mass: 0.11 per electron mass
mean inverse electron mass: 0.72 per electron mass

Polymorph S56, which is taken as one ordered structure:
volume: 38.11 Å³/atom
r²SCAN+rVV10 gap: 2.906 eV
r²SCAN+rVV10 direct gap: 2.966 eV
gap in the hybrid: 5.078 eV
mean inverse hole mass: 0.09 per electron mass
mean inverse electron mass: 0.64 per electron mass

Polymorph S81, which is taken as one ordered structure:
volume: 37.94 Å³/atom
r²SCAN+rVV10 gap: 2.852 eV
r²SCAN+rVV10 direct gap: 2.888 eV
gap in the hybrid: 5.058 eV
mean inverse hole mass: 0.12 per electron mass
mean inverse electron mass: 0.62 per electron mass

Polymorph S251, which is taken as one ordered structure:
volume: 34.30 Å³/atom
r²SCAN+rVV10 gap: 2.316 eV
r²SCAN+rVV10 direct gap: 2.331 eV
gap in the hybrid: 4.447 eV
mean inverse hole mass: 0.22 per electron mass
mean inverse electron mass: 1.00 per electron mass

Polymorph S167, which is taken as one ordered structure:
volume: 38.12 Å³/atom
r²SCAN+rVV10 gap: 2.837 eV
r²SCAN+rVV10 direct gap: 2.882 eV
gap in the hybrid: 5.026 eV
mean inverse hole mass: 0.04 per electron mass
mean inverse electron mass: 0.56 per electron mass

Polymorph S188, which is taken as one ordered structure:
volume: 37.80 Å³/atom
r²SCAN+rVV10 gap: 2.717 eV
r²SCAN+rVV10 direct gap: 2.740 eV
gap in the hybrid: 4.913 eV
mean inverse hole mass: 0.06 per electron mass
mean inverse electron mass: 0.69 per electron mass

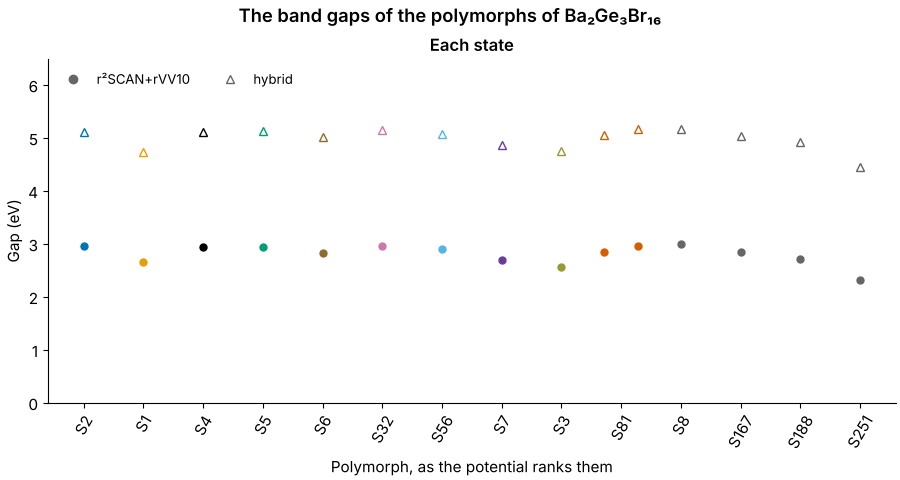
The gaps of each polymorph's states that have DFT, with the hybrid's as triangles; in r²SCAN+rVV10 S2 has 2.95 eV.

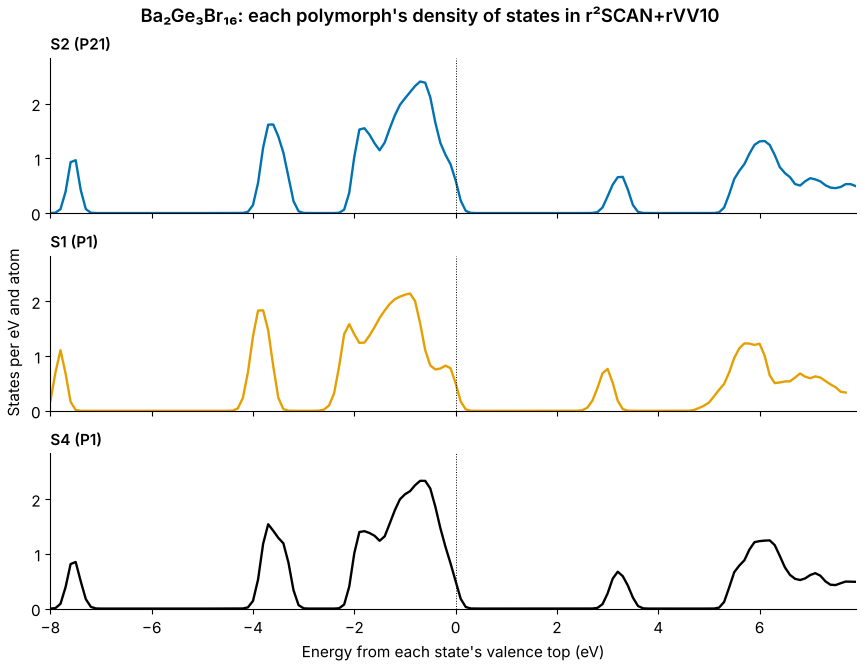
The density of states of S2, S1 and S4, the lowest 3 polymorphs in the potential at 300 K that have DFT. Each state's valence top is put at 0, and each is smeared by 0.1 eV.
